# The orderings of Mg5Zn8Sn5O4F28 on framework F2

The nominal charges in Mg5Zn8Sn5O4F28 are Mg +2, Zn +2, Sn +2, O -2 and F -1. This lists ways in which its elements can be arranged on one framework, each relaxed, atoms and cell together. These energies come from a learned interatomic potential, not from DFT, and are for static structures at zero pressure.

Framework F2 was taken from state S2. In its cell of 50 atoms, Mg and Sn share sites, which gives 252 arrangements. With the shared sites taken as alike it has space group P1, and 1 symmetry operations map the cell on itself. Symmetry leaves 252 distinct ones, and all were relaxed. In 58 the atoms left the framework as they relaxed.

The mean cell, in Å and degrees: a 6.577, b 10.002, c 10.717, α 69.5, β 91.3, γ 82.9
Its other atoms, in fractional coordinates:
Zn 0.413 0.342 0.217
Zn 0.410 0.344 0.843
Zn 0.645 0.648 0.765
Zn 0.683 0.666 0.139
Zn 0.437 0.971 0.478
Zn 0.915 0.360 0.730
Zn 0.861 0.381 0.360
Zn 0.595 0.641 0.437
O 0.794 0.588 0.328
O 0.403 0.546 0.817
O 0.332 0.572 0.470
O 0.190 0.395 0.695
F 0.843 0.509 0.104
F 0.863 0.483 0.863
F 0.576 0.334 0.379
F 0.202 0.395 0.057
F 0.393 0.137 0.298
F 0.399 0.145 0.951
F 0.755 0.014 0.150
F 0.913 0.236 0.264
F 0.842 0.795 0.722
F 0.436 0.560 0.128
F 0.597 0.317 0.077
F 0.165 0.916 0.866
F 0.490 0.848 0.088
F 0.456 0.771 0.598
F 0.942 0.199 0.933
F 0.531 0.754 0.892
F 0.173 0.410 0.333
F 0.755 0.561 0.610
F 0.749 0.990 0.867
F 0.722 0.007 0.477
F 0.484 0.049 0.649
F 0.635 0.304 0.731
F 0.929 0.774 0.102
F 0.982 0.777 0.422
F 0.965 0.283 0.542
F 0.513 0.858 0.346
F 0.145 0.994 0.487
F 0.152 0.962 0.189
The shared sites:
1 0.861 0.008 0.661
2 0.942 0.007 0.333
3 0.897 0.336 0.056
4 0.244 0.622 0.945
5 0.447 0.017 0.157
6 0.439 0.967 0.858
7 0.314 0.357 0.536
8 0.086 0.662 0.310
9 0.207 0.619 0.627
10 0.970 0.985 0.010

Each line gives the elements on the shared sites in that order, the space group before relaxing if it isn't P1, the number of arrangements that symmetry makes the same as this one, the relaxed volume in Å³/atom, and the energy in meV per atom above the lowest state of Mg5Zn8Sn5O4F28 that the search found. These are the 100 lowest of the 252, in no order.

Sn Mg Sn Sn Mg Sn Sn Mg Mg Mg, ×1, 12.81, +52.1
Mg Mg Mg Sn Sn Mg Mg Sn Sn Sn, ×1, 12.49, +42.9
Sn Mg Mg Mg Mg Sn Sn Mg Sn Sn, ×1, 13.16, +44.7
Mg Mg Sn Sn Mg Mg Mg Sn Sn Sn, ×1, 12.84, +42.9
Sn Mg Sn Mg Mg Sn Mg Sn Sn Mg, ×1, 12.74, +51.1
Sn Mg Mg Sn Sn Sn Sn Mg Mg Mg, ×1, 12.89, +59.7
Mg Sn Mg Sn Mg Mg Sn Sn Sn Mg, ×1, 12.73, +25.0
Mg Sn Sn Sn Mg Mg Mg Mg Sn Sn, ×1, 13.36, +51.5, left the framework
Mg Sn Mg Sn Sn Mg Mg Mg Sn Sn, ×1, 12.92, +59.6, left the framework
Sn Mg Mg Sn Mg Sn Mg Mg Sn Sn, ×1, 12.71, +52.8
Mg Mg Sn Mg Mg Mg Sn Sn Sn Sn, ×1, 13.00, +57.2
Sn Mg Mg Mg Mg Sn Sn Sn Mg Sn, ×1, 12.97, +52.8
Mg Mg Sn Sn Mg Sn Mg Sn Mg Sn, ×1, 12.62, +51.2
Sn Mg Mg Sn Sn Mg Sn Mg Sn Mg, ×1, 12.85, +41.0
Sn Mg Sn Sn Mg Mg Sn Mg Sn Mg, ×1, 12.97, +34.8
Sn Mg Mg Sn Mg Mg Mg Sn Sn Sn, ×1, 12.70, +54.7
Mg Mg Sn Mg Mg Sn Sn Mg Sn Sn, ×1, 13.07, +60.8
Sn Sn Sn Mg Mg Mg Mg Sn Sn Mg, ×1, 13.62, +53.5, left the framework
Mg Sn Mg Sn Mg Sn Sn Mg Sn Mg, ×1, 13.20, +53.7
Sn Sn Mg Mg Mg Mg Sn Mg Sn Sn, ×1, 13.64, +58.6
Mg Sn Mg Sn Mg Sn Sn Sn Mg Mg, ×1, 13.10, +51.6
Sn Mg Mg Mg Mg Mg Sn Sn Sn Sn, ×1, 13.22, +36.5
Mg Mg Sn Sn Mg Sn Mg Mg Sn Sn, ×1, 12.73, +56.3
Mg Mg Mg Sn Mg Sn Sn Sn Sn Mg, ×1, 13.02, +29.9
Sn Mg Mg Sn Sn Mg Sn Sn Mg Mg, ×1, 12.82, +50.9
Sn Mg Sn Sn Mg Mg Sn Sn Mg Mg, ×1, 12.83, +51.5
Sn Sn Mg Sn Mg Mg Mg Sn Sn Mg, ×1, 13.11, +42.3
Mg Mg Mg Sn Sn Sn Mg Sn Sn Mg, ×1, 12.70, +62.6
Sn Mg Sn Mg Sn Mg Sn Mg Sn Mg, ×1, 13.28, +62.2
Sn Mg Mg Sn Sn Mg Sn Mg Mg Sn, ×1, 12.72, +58.6
Mg Mg Mg Sn Mg Sn Sn Mg Sn Sn, ×1, 13.10, +37.8
Mg Mg Sn Sn Mg Sn Mg Sn Sn Mg, ×1, 12.79, +54.9
Mg Mg Sn Mg Mg Sn Sn Sn Sn Mg, ×1, 13.76, +48.3, left the framework
Mg Mg Mg Sn Mg Sn Sn Sn Mg Sn, ×1, 12.60, +31.7
Mg Mg Mg Mg Sn Sn Sn Sn Sn Mg, ×1, 13.25, +57.1
Sn Sn Mg Mg Mg Mg Sn Sn Sn Mg, ×1, 13.44, +35.1, left the framework
Mg Sn Sn Sn Mg Sn Mg Mg Sn Mg, ×1, 13.30, +62.7
Mg Sn Mg Sn Sn Mg Mg Sn Sn Mg, ×1, 12.67, +56.6
Sn Sn Mg Mg Mg Sn Sn Mg Sn Mg, ×1, 13.14, +55.5
Mg Sn Sn Sn Mg Mg Mg Sn Sn Mg, ×1, 13.05, +47.1
Mg Sn Mg Sn Mg Mg Sn Mg Sn Sn, ×1, 13.07, +48.3
Mg Mg Sn Mg Sn Mg Mg Sn Sn Sn, ×1, 13.05, +53.8, left the framework
Sn Mg Mg Sn Mg Sn Mg Sn Sn Mg, ×1, 12.87, +31.5
Sn Mg Sn Mg Mg Sn Mg Mg Sn Sn, ×1, 13.03, +61.6
Mg Mg Mg Sn Mg Mg Sn Sn Sn Sn, ×1, 12.55, +30.4
Sn Mg Mg Mg Mg Sn Sn Sn Sn Mg, ×1, 13.10, +27.7
Mg Sn Mg Sn Mg Mg Sn Sn Mg Sn, ×1, 12.94, +56.3
Sn Mg Sn Mg Mg Mg Sn Sn Sn Mg, ×1, 13.49, +40.0, left the framework
Sn Mg Mg Mg Sn Mg Sn Sn Sn Mg, ×1, 13.54, +49.6, left the framework
Sn Mg Mg Sn Mg Mg Sn Sn Mg Sn, ×1, 12.84, +36.1
Mg Sn Mg Mg Mg Sn Sn Sn Sn Mg, ×1, 12.95, +50.2
Sn Sn Sn Sn Mg Mg Mg Mg Sn Mg, ×1, 13.20, +57.3
Sn Sn Mg Mg Sn Mg Sn Mg Sn Mg, ×1, 13.26, +54.7, left the framework
Mg Sn Mg Sn Mg Sn Mg Sn Sn Mg, ×1, 12.62, +45.7
Sn Sn Sn Mg Mg Mg Sn Mg Sn Mg, ×1, 13.50, +54.7, left the framework
Mg Mg Sn Sn Mg Sn Sn Mg Mg Sn, ×1, 12.75, +62.3
Mg Mg Mg Mg Sn Sn Mg Sn Sn Sn, ×1, 13.20, +61.5, left the framework
Sn Mg Mg Sn Sn Mg Mg Sn Sn Mg, ×1, 12.94, +45.2
Sn Mg Sn Sn Mg Mg Mg Sn Sn Mg, ×1, 12.92, +46.5
Mg Mg Sn Mg Mg Sn Mg Sn Sn Sn, ×1, 12.75, +52.6
Sn Mg Mg Sn Mg Mg Sn Mg Sn Sn, ×1, 12.88, +37.2
Sn Mg Sn Sn Mg Sn Mg Mg Sn Mg, ×1, 12.74, +48.1
Mg Mg Mg Sn Sn Mg Sn Sn Mg Sn, ×1, 12.75, +50.5
Mg Mg Sn Sn Mg Mg Sn Sn Mg Sn, ×1, 13.13, +54.0
Sn Mg Sn Mg Mg Sn Sn Sn Mg Mg, ×1, 12.93, +61.9
Mg Mg Sn Mg Sn Mg Sn Sn Sn Mg, ×1, 13.57, +62.1, left the framework
Mg Sn Sn Sn Sn Mg Mg Mg Sn Mg, ×1, 12.88, +53.1
Mg Sn Sn Mg Mg Mg Mg Sn Sn Sn, ×1, 13.20, +63.3, left the framework
Mg Mg Sn Sn Sn Mg Mg Sn Sn Mg, ×1, 12.95, +51.1
Sn Mg Mg Sn Mg Sn Sn Mg Mg Sn, ×1, 12.82, +46.8
Mg Mg Mg Sn Sn Mg Sn Mg Sn Sn, ×1, 12.90, +56.5
Sn Mg Mg Mg Mg Sn Mg Sn Sn Sn, ×1, 12.95, +52.8
Sn Mg Sn Mg Mg Sn Sn Mg Sn Mg, ×1, 12.93, +43.7
Mg Sn Mg Mg Mg Mg Sn Sn Sn Sn, ×1, 14.03, +62.1, left the framework
Mg Sn Mg Sn Sn Mg Sn Sn Mg Mg, ×1, 12.84, +55.7
Mg Sn Sn Sn Mg Mg Sn Sn Mg Mg, ×1, 12.83, +63.2
Mg Mg Sn Mg Sn Mg Sn Sn Mg Sn, ×1, 13.05, +56.6
Mg Mg Sn Sn Mg Mg Sn Sn Sn Mg, ×1, 13.10, +30.0
Mg Mg Mg Sn Sn Mg Sn Sn Sn Mg, ×1, 12.95, +39.1
Sn Mg Mg Sn Mg Sn Sn Sn Mg Mg, ×1, 12.76, +32.0
Mg Mg Sn Sn Sn Mg Mg Mg Sn Sn, ×1, 12.84, +60.0
Mg Mg Sn Mg Sn Mg Sn Mg Sn Sn, ×1, 13.14, +57.3, left the framework
Sn Mg Mg Sn Mg Sn Sn Mg Sn Mg, ×1, 12.95, +25.1
Mg Mg Sn Sn Sn Mg Mg Sn Mg Sn, ×1, 13.25, +42.7, left the framework
Sn Sn Mg Sn Mg Sn Sn Mg Mg Mg, ×1, 12.66, +54.7
Mg Sn Mg Sn Sn Mg Sn Mg Sn Mg, ×1, 12.76, +56.6
Mg Sn Sn Sn Mg Mg Sn Mg Sn Mg, ×1, 13.14, +56.8
Mg Sn Mg Sn Mg Mg Mg Sn Sn Sn, ×1, 12.55, +54.5
Sn Sn Mg Sn Mg Mg Sn Sn Mg Mg, ×1, 12.95, +33.0
Mg Mg Mg Sn Sn Sn Sn Sn Mg Mg, ×1, 12.80, +57.3
Sn Mg Mg Sn Mg Mg Sn Sn Sn Mg, ×1, 12.81, 0.0
Mg Mg Mg Mg Mg Sn Sn Sn Sn Sn, ×1, 13.45, +39.9
Sn Mg Mg Mg Sn Mg Sn Sn Mg Sn, ×1, 12.89, +54.4
Sn Mg Sn Mg Mg Mg Sn Sn Mg Sn, ×1, 12.74, +57.4
Mg Mg Sn Sn Mg Sn Sn Sn Mg Mg, ×1, 12.97, +54.9, left the framework
Mg Mg Mg Sn Mg Sn Mg Sn Sn Sn, ×1, 12.51, +30.3
Sn Mg Sn Mg Mg Mg Sn Mg Sn Sn, ×1, 13.11, +61.0
Mg Mg Sn Sn Mg Sn Sn Mg Sn Mg, ×1, 13.20, +58.5
Mg Sn Mg Sn Mg Sn Mg Sn Mg Sn, ×1, 12.54, +62.6, left the framework
Sn Sn Mg Sn Mg Mg Sn Mg Sn Mg, ×1, 13.07, +29.9

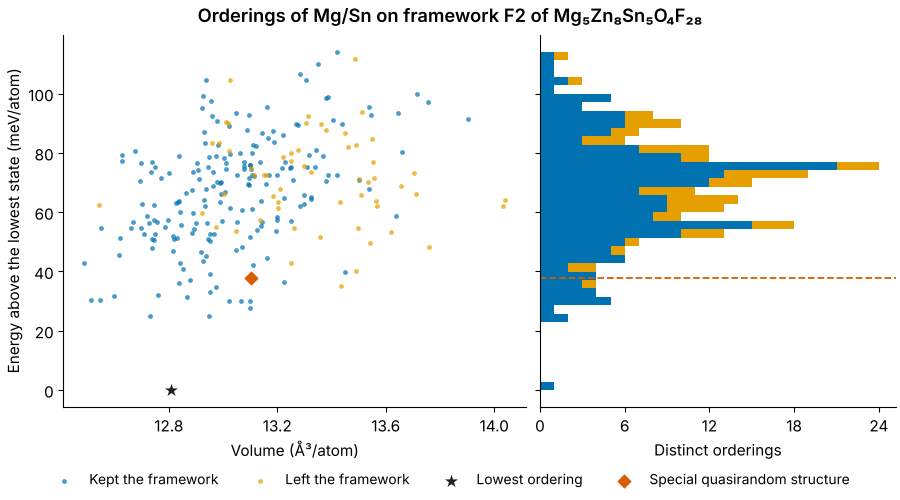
The 252 distinct orderings of Mg/Sn in the 50-atom cell of framework F2 lie from 0.0 to +114.2 meV/atom once relaxed. The special quasirandom structure lies at +37.8. The mean over all arrangements is +67.4. In 58 the atoms left the framework.
